# Raman spectra of a single crystal: Mn2Si3S9O, polymorph F1

The nominal charges in Mn2Si3S9O are Mn +4, Si +4, S -2 and O -2.

The state of this polymorph that was run is F1-1.

The modes are from r²SCAN+rVV10 with a Hubbard U of 3.35 eV on Mn, and the response to a field from HSE06, in our DFT code. The log of the vibrations tells of the spins and the U.

A single crystal shows a mode's Raman tensor entry by entry. With the laser polarised along i and the analyser along j, a line's area goes as the square of the entry ij, summed over a degenerate mode's partners, times (ν₀ − ν)⁴ (n + 1)/ν, as in a powder. The tensors are those calculated for the Raman spectrum, in the Cartesian axes of the relaxed cell, and are printed in its log.

The largest area is that of the mode at 376 cm⁻¹ (A) in the geometry yy, where the squared entry is 8.2511 Å⁴/amu. With that as 100, at 532 nm and 300 K, the areas are:

| cm⁻¹ | Symmetry | xx | yy | zz | yz | xz | xy |
| --- | --- | --- | --- | --- | --- | --- | --- |
| 48.3 | A | 6.0 | 78.2 | 4.9 | 22.9 | 4.6 | 1.3 |
| 65.4 | A | 9.9 | 6.9 | 2.7 | 2.1 | 0.0 | 0.6 |
| 71.0 | A | 7.5 | 45.8 | 1.6 | 3.7 | 0.8 | 0.5 |
| 89.1 | A | 7.3 | 14.4 | 1.2 | 21.1 | 12.6 | 3.1 |
| 95.3 | A | 3.4 | 2.5 | 14.1 | 19.6 | 4.6 | 0.1 |
| 102.8 | A | 3.6 | 16.5 | 16.9 | 4.0 | 0.7 | 0.4 |
| 109.3 | A | 7.5 | 9.1 | 3.8 | 18.2 | 1.7 | 0.8 |
| 112.8 | A | 0.6 | 0.0 | 0.5 | 0.1 | 0.1 | 0.2 |
| 121.8 | A | 0.6 | 2.9 | 21.3 | 0.8 | 0.0 | 0.0 |
| 142.5 | A | 2.9 | 7.8 | 0.0 | 5.6 | 5.9 | 1.9 |
| 148.6 | A | 13.7 | 0.0 | 4.1 | 10.7 | 0.4 | 3.6 |
| 154.0 | A | 0.2 | 26.4 | 7.5 | 0.3 | 12.8 | 0.4 |
| 158.4 | A | 2.6 | 1.0 | 0.7 | 0.1 | 2.2 | 3.6 |
| 182.3 | A | 4.4 | 4.0 | 32.4 | 0.4 | 0.7 | 0.4 |
| 185.1 | A | 0.5 | 12.4 | 1.7 | 0.0 | 2.7 | 0.0 |
| 199.8 | A | 0.9 | 0.1 | 15.2 | 0.2 | 0.5 | 2.8 |
| 222.1 | A | 0.3 | 24.9 | 3.8 | 0.6 | 0.0 | 2.4 |
| 227.3 | A | 2.5 | 4.6 | 8.2 | 3.1 | 0.0 | 0.0 |
| 230.1 | A | 0.0 | 1.8 | 9.3 | 3.2 | 5.2 | 5.7 |
| 240.3 | A | 19.1 | 0.1 | 4.3 | 0.0 | 4.7 | 0.7 |
| 246.5 | A | 2.1 | 1.7 | 0.7 | 1.2 | 0.3 | 10.0 |
| 248.2 | A | 0.0 | 41.2 | 3.7 | 2.9 | 0.3 | 12.3 |
| 269.7 | A | 7.5 | 19.9 | 3.7 | 2.9 | 0.8 | 0.6 |
| 281.4 | A | 0.2 | 0.0 | 0.2 | 0.0 | 8.3 | 0.8 |
| 291.5 | A | 9.8 | 10.5 | 0.0 | 5.1 | 0.0 | 0.3 |
| 305.6 | A | 6.4 | 0.0 | 2.6 | 0.0 | 0.6 | 1.4 |
| 321.8 | A | 28.9 | 19.8 | 5.5 | 0.7 | 0.2 | 0.0 |
| 348.6 | A | 72.1 | 0.0 | 7.8 | 0.0 | 0.7 | 4.8 |
| 375.8 | A | 56.4 | 100.0 | 33.2 | 0.1 | 0.6 | 5.5 |
| 404.5 | A | 0.4 | 4.5 | 5.7 | 0.6 | 0.1 | 0.6 |
| 412.7 | A | 8.2 | 22.7 | 0.4 | 3.4 | 0.0 | 0.0 |
| 437.3 | A | 0.0 | 0.2 | 18.2 | 30.5 | 0.1 | 0.0 |
| 466.2 | A | 6.6 | 77.4 | 50.1 | 0.7 | 0.2 | 2.1 |
| 469.6 | A | 7.7 | 53.5 | 95.2 | 25.0 | 0.9 | 0.4 |
| 510.4 | A | 1.2 | 7.7 | 1.9 | 0.0 | 0.3 | 0.2 |
| 519.5 | A | 1.2 | 1.6 | 0.3 | 0.0 | 1.8 | 0.0 |
| 538.2 | A | 4.3 | 8.9 | 0.4 | 2.5 | 0.1 | 0.2 |
| 548.6 | A | 0.0 | 2.8 | 10.4 | 6.1 | 0.8 | 0.0 |
| 560.4 | A | 0.0 | 0.7 | 0.0 | 0.0 | 0.0 | 3.5 |
| 603.4 | A | 4.4 | 0.5 | 0.0 | 0.0 | 1.3 | 0.0 |
| 671.6 | A | 4.9 | 2.5 | 0.0 | 2.2 | 1.3 | 1.0 |
| 1087.8 | A | 0.1 | 0.5 | 1.2 | 0.0 | 0.1 | 0.0 |

The polar modes' values are for transverse waves, and a geometry that makes a longitudinal or an oblique wave would shift them.

The Raman tensors are static ones, which hold for a laser well below the crystal's electronic transitions. On its k-mesh, r²SCAN+rVV10+U gives a gap of 2.40 eV and a smallest direct gap of 2.43 eV. The HSE06 run for the field gives a gap of 3.03 eV on its own mesh. The laser's 2.33 eV is 0.07 eV below the smallest calculated gap, where the approach to resonance can already strengthen some lines more than others.

These gaps are only a guide to where absorption starts, since semilocal functionals tend to make gaps too small, a k-mesh can miss the band edges, and excitons are left out. The modes' frequencies and symmetries don't depend on the laser, but the strengths are those of scattering far from resonance, and a spectrum measured with this laser may have different ones.

A band gap doesn't give the energies of any transitions within the d shell of Mn, which can lie below it. One near the laser's energy could change the lines' strengths.

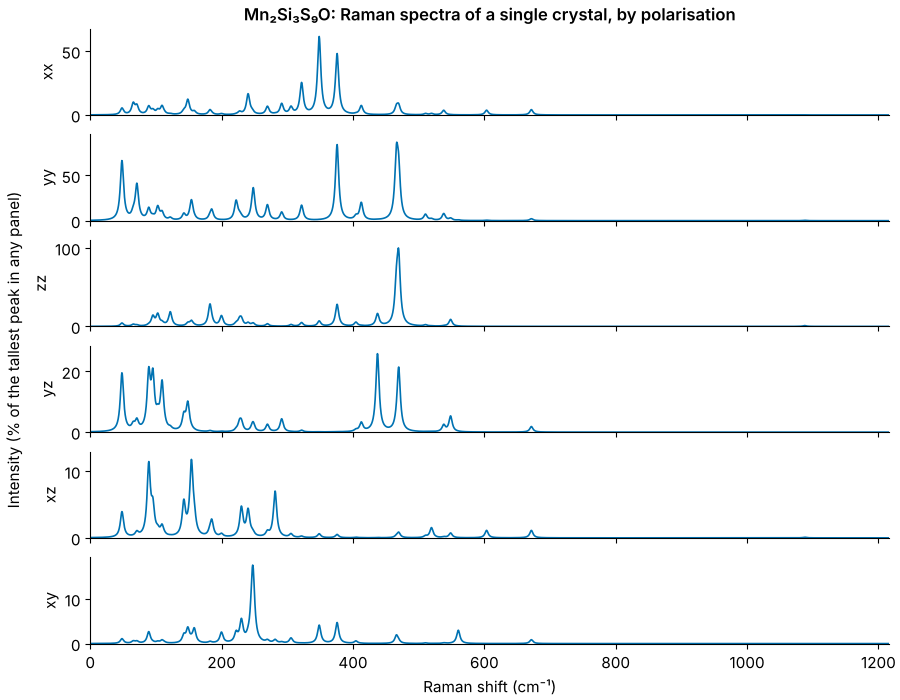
The Raman spectra of a single crystal of polymorph F1 of Mn2Si3S9O at 532 nm and 300 K, with resonance left out. Each panel's two letters are the Cartesian axes along which the incoming and the scattered light are polarised, and each has its own scale. Lines are drawn 6 cm⁻¹ wide.
